# The electronic properties of each polymorph of Si4SnPbO12

The nominal charges in Si4SnPbO12 are Si +4, Sn +4, Pb +4 and O -2. A search with a learned interatomic potential found its low states, of which a few were chosen to stand for the rest. The states were relaxed in DFT (VASP 6.6.1, r²SCAN+rVV10, PAW, a cutoff of 600 eV, no spin-orbit coupling and no U), keeping their symmetry. They were picked by the potential's energies, as the lowest states of the close polymorphs and of some unlike ones, with samples of the orderings, so some low states are left out. The relaxations used a coarser k-mesh than the final energies and bands. A structure is given by its space group, its conventional cell in Å and degrees, and one atom of each site, with its Wyckoff position and fractional coordinates. Wave vectors and meshes refer to the primitive cell that was calculated, which isn't always the one printed. An atom's neighbours are those within 1.2 times the distance of its nearest, with each distance scaled by the two atoms' covalent radii, and any within the sum of those radii.

The states, with their space group (at a looser tolerance than in the listed structures), their energy in meV per atom above the lowest in DFT and in the learned potential, their volume in Å³/atom, and their r²SCAN+rVV10 gap in eV:
F1-1 (one ordering of polymorph F1), P-31m: 0.0, 0.0, 9.35, 2.27 (4.47 in the hybrid)
F1-SQS (a special quasirandom structure of polymorph F1), R-3m: +4.3, +3.3, 9.34, 2.38 (4.61 in the hybrid)
F1-2 (an ordering of polymorph F1), R-3m: +4.3, +3.4, 9.34, 2.38 (4.61 in the hybrid)
F2-1 (one ordering of polymorph F2), P-1: +14.0, +0.8, 12.29, 2.56 (4.74 in the hybrid)
S38 (an ordered state), P31m: +14.8, +18.1, 9.39, 1.55 (3.63 in the hybrid)
F2-2 (an ordering of polymorph F2), C2: +15.4, +2.1, 12.29, 2.63 (4.82 in the hybrid)
F3-2 (an ordering of polymorph F3), P21212: +18.9, +6.3, 12.28, 2.60 (4.79 in the hybrid)
F3-1 (one ordering of polymorph F3), P2/c: +19.2, +6.2, 12.27, 2.54 (4.71 in the hybrid)
F3-3 (an ordering of polymorph F3), Pnc2: +20.1, +7.3, 12.26, 2.52 (4.72 in the hybrid)
S63 (an ordered state), P1: +42.9, +31.3, 12.38, 2.29 (4.45 in the hybrid)
The hybrid's share of exact exchange is 1/ε∞. For S38, S63, F2-1, F2-2, F3-1, F3-3, F3-2, F1-2 and F1-SQS it was taken from another low structure's ε∞. Any other ordering takes its framework's.

The polymorphs in DFT, with the static energy of the lowest state calculated for each, in meV per atom above the lowest of all and then against the competing mixture:
F1: 0.0, +44.0
F2: +14.0, +58.0
S38: +14.8, +58.7
F3: +18.9, +62.9
S63: +42.9, +86.8
Of the potential's leading polymorphs, S39 and S41 have no DFT result.
In static DFT Si4SnPbO12 lies 44.0 meV/atom above SiO2, SnO2 and PbO2, which are DFT's lowest mixture of the solids that the potential put in a mixture at any temperature. With the potential's free energies shifted by DFT, the lowest polymorph with DFT and its free energy above the products in meV per atom are F1 at +48.7 at 100 K, F1 at +66.2 at 300 K, F2 at +78.8 at 450 K, F2 at +88.5 at 600 K and F2 at +107.3 at 900 K. On that basis, at 100 K Si4SnPbO12 is unstable, and would split into PbO2, SiO2 and SnO2; at 300, 450, 600 and 900 K it is unstable, and would split into SiO2, SiPbO3, SnO2 and O2 gas.

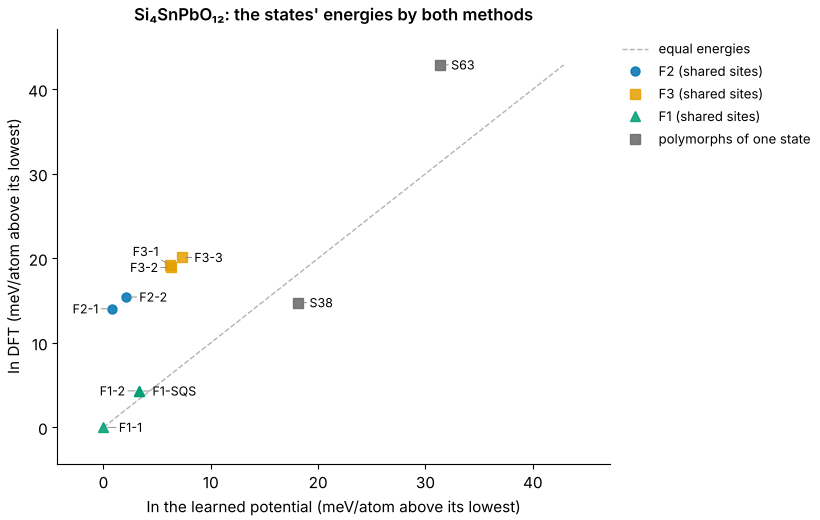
The static energies of the 10 states relaxed in r²SCAN+rVV10 against the learned potential's, by polymorph. Both put F1-1 lowest. After a common shift the two differ by 6.5 meV/atom, as a root mean square.

## Each polymorph's properties

Each polymorph has its own properties, averaged over its own orderings and no others. An ordering's share is the potential's, for all the orderings that it stands for, times the Boltzmann factor of what DFT changes in the energy of its cell. Where one ordering's DFT energy is rough, its polymorph keeps the potential's shares, and DFT moves no weight. An error of 1 meV per atom in a large cell is several kT, so DFT's shares can fall on one ordering by chance, and the average under the potential's own shares follows in brackets. The spread is that over the orderings. The polymorphs' properties are for static structures, with no thermal expansion and no shift of the gap by vibrations.

Polymorph F1 at 100 K: F1-1 100%. That is 1.0 effective orderings, and the weights are the potential's.
volume: 9.35 Å³/atom
r²SCAN+rVV10 gap: 2.275 eV
r²SCAN+rVV10 direct gap: 2.425 eV
gap in the hybrid: 4.468 eV
mean inverse hole mass: 0.51 per electron mass
mean inverse electron mass: 2.45 per electron mass
framework's ε∞: 4.07

Polymorph F1 at 200 K: F1-1 100%. That is 1.0 effective orderings, and DFT moved under 0.05% of the weight.
volume: 9.35 Å³/atom
r²SCAN+rVV10 gap: 2.275 eV, spread 0.000 (2.275)
r²SCAN+rVV10 direct gap: 2.425 eV, spread 0.000 (2.425)
gap in the hybrid: 4.468 eV, spread 0.000 (4.468)
mean inverse hole mass: 0.51 per electron mass
mean inverse electron mass: 2.45 per electron mass, spread 0.00 (2.45)
framework's ε∞: 4.07

Polymorph F1 at 300 K: F1-1 100%. That is 1.0 effective orderings, and DFT moved 0.3% of the weight.
volume: 9.35 Å³/atom, spread 0.00 (9.35)
r²SCAN+rVV10 gap: 2.275 eV, spread 0.002 (2.275)
r²SCAN+rVV10 direct gap: 2.425 eV, spread 0.002 (2.425)
gap in the hybrid: 4.468 eV, spread 0.003 (4.468)
mean inverse hole mass: 0.51 per electron mass, spread 0.00 (0.51)
mean inverse electron mass: 2.45 per electron mass, spread 0.00 (2.45)
framework's ε∞: 4.07

Polymorph F1 at 450 K: F1-1 99%, F1-2 1.0%. That is 1.0 effective orderings, and DFT moved 2.7% of the weight.
volume: 9.35 Å³/atom, spread 0.00 (9.35)
r²SCAN+rVV10 gap: 2.276 eV, spread 0.011 (2.279)
r²SCAN+rVV10 direct gap: 2.426 eV, spread 0.010 (2.428)
gap in the hybrid: 4.469 eV, spread 0.014 (4.473)
mean inverse hole mass: 0.51 per electron mass, spread 0.00 (0.51)
mean inverse electron mass: 2.45 per electron mass, spread 0.01 (2.46)
framework's ε∞: 4.07

Polymorph F2 at 100 K: F2-1 100%. That is 1.0 effective orderings, and DFT moved 0.1% of the weight.
volume: 12.29 Å³/atom, spread 0.00 (12.29)
r²SCAN+rVV10 gap: 2.557 eV, spread 0.003 (2.557)
r²SCAN+rVV10 direct gap: 2.624 eV, spread 0.003 (2.625)
gap in the hybrid: 4.739 eV, spread 0.003 (4.739)
mean inverse hole mass: 0.27 per electron mass, spread 0.00 (0.27)
mean inverse electron mass: 1.53 per electron mass, spread 0.01 (1.53)

Polymorph F2 at 200 K: F2-1 97%, F2-2 2.6%. That is 1.1 effective orderings, and DFT moved 0.7% of the weight.
volume: 12.29 Å³/atom, spread 0.00 (12.29)
r²SCAN+rVV10 gap: 2.559 eV, spread 0.011 (2.559)
r²SCAN+rVV10 direct gap: 2.626 eV, spread 0.011 (2.627)
gap in the hybrid: 4.741 eV, spread 0.013 (4.741)
mean inverse hole mass: 0.27 per electron mass, spread 0.00 (0.27)
mean inverse electron mass: 1.53 per electron mass, spread 0.03 (1.54)

Polymorph S38, which is taken as one ordered structure:
volume: 9.39 Å³/atom
r²SCAN+rVV10 gap: 1.553 eV
r²SCAN+rVV10 direct gap: 1.751 eV
gap in the hybrid: 3.628 eV
mean inverse hole mass: 0.29 per electron mass
mean inverse electron mass: 1.86 per electron mass

Polymorph F3 at 100 K: F3-2 78%, F3-1 21%. That is 1.5 effective orderings, and DFT moved 38% of the weight.
volume: 12.28 Å³/atom, spread 0.00 (12.28)
r²SCAN+rVV10 gap: 2.587 eV, spread 0.026 (2.563)
r²SCAN+rVV10 direct gap: 2.611 eV, spread 0.032 (2.582)
gap in the hybrid: 4.774 eV, spread 0.034 (4.742)
mean inverse hole mass: 0.31 per electron mass, spread 0.02 (0.29)
mean inverse electron mass: 1.41 per electron mass, spread 0.05 (1.36)

Polymorph F3 at 200 K: F3-2 62%, F3-1 33%, F3-3 5.4%. That is 2.0 effective orderings, and DFT moved 20% of the weight.
volume: 12.28 Å³/atom, spread 0.00 (12.28)
r²SCAN+rVV10 gap: 2.577 eV, spread 0.032 (2.564)
r²SCAN+rVV10 direct gap: 2.598 eV, spread 0.038 (2.583)
gap in the hybrid: 4.761 eV, spread 0.039 (4.745)
mean inverse hole mass: 0.30 per electron mass, spread 0.02 (0.29)
mean inverse electron mass: 1.41 per electron mass, spread 0.08 (1.38)

Polymorph F3 at 300 K: F3-2 54%, F3-1 35%, F3-3 11%. That is 2.3 effective orderings, and DFT moved 13% of the weight.
volume: 12.28 Å³/atom, spread 0.01 (12.28)
r²SCAN+rVV10 gap: 2.571 eV, spread 0.034 (2.563)
r²SCAN+rVV10 direct gap: 2.592 eV, spread 0.039 (2.582)
gap in the hybrid: 4.755 eV, spread 0.040 (4.745)
mean inverse hole mass: 0.30 per electron mass, spread 0.02 (0.29)
mean inverse electron mass: 1.41 per electron mass, spread 0.09 (1.40)

Polymorph F3 at 450 K: F3-2 48%, F3-1 36%, F3-3 16%. That is 2.6 effective orderings, and DFT moved 7.9% of the weight.
volume: 12.28 Å³/atom, spread 0.01 (12.28)
r²SCAN+rVV10 gap: 2.566 eV, spread 0.034 (2.561)
r²SCAN+rVV10 direct gap: 2.587 eV, spread 0.040 (2.580)
gap in the hybrid: 4.750 eV, spread 0.040 (4.744)
mean inverse hole mass: 0.30 per electron mass, spread 0.02 (0.29)
mean inverse electron mass: 1.42 per electron mass, spread 0.10 (1.41)

Polymorph F3 at 600 K: F3-2 44%, F3-1 36%, F3-3 20%. That is 2.7 effective orderings, and DFT moved 5.7% of the weight.
volume: 12.28 Å³/atom, spread 0.01 (12.28)
r²SCAN+rVV10 gap: 2.563 eV, spread 0.035 (2.560)
r²SCAN+rVV10 direct gap: 2.583 eV, spread 0.040 (2.579)
gap in the hybrid: 4.747 eV, spread 0.040 (4.743)
mean inverse hole mass: 0.29 per electron mass, spread 0.02 (0.29)
mean inverse electron mass: 1.43 per electron mass, spread 0.11 (1.42)

Polymorph F3 at 750 K: F3-2 42%, F3-1 36%, F3-3 22%. That is 2.8 effective orderings, and DFT moved 4.4% of the weight.
volume: 12.28 Å³/atom, spread 0.01 (12.27)
r²SCAN+rVV10 gap: 2.562 eV, spread 0.035 (2.559)
r²SCAN+rVV10 direct gap: 2.582 eV, spread 0.040 (2.578)
gap in the hybrid: 4.746 eV, spread 0.039 (4.742)
mean inverse hole mass: 0.29 per electron mass, spread 0.02 (0.29)
mean inverse electron mass: 1.43 per electron mass, spread 0.11 (1.42)

Polymorph F3 at 900 K: F3-2 41%, F3-1 35%, F3-3 24%. That is 2.9 effective orderings, and DFT moved 3.6% of the weight.
volume: 12.27 Å³/atom, spread 0.01 (12.27)
r²SCAN+rVV10 gap: 2.560 eV, spread 0.035 (2.558)
r²SCAN+rVV10 direct gap: 2.580 eV, spread 0.040 (2.578)
gap in the hybrid: 4.745 eV, spread 0.039 (4.742)
mean inverse hole mass: 0.29 per electron mass, spread 0.02 (0.29)
mean inverse electron mass: 1.43 per electron mass, spread 0.11 (1.43)

Polymorph F3 at 1050 K: F3-2 40%, F3-1 35%, F3-3 25%. That is 2.9 effective orderings, and DFT moved 3.0% of the weight.
volume: 12.27 Å³/atom, spread 0.01 (12.27)
r²SCAN+rVV10 gap: 2.559 eV, spread 0.035 (2.558)
r²SCAN+rVV10 direct gap: 2.579 eV, spread 0.040 (2.577)
gap in the hybrid: 4.744 eV, spread 0.039 (4.741)
mean inverse hole mass: 0.29 per electron mass, spread 0.02 (0.29)
mean inverse electron mass: 1.44 per electron mass, spread 0.11 (1.43)

Polymorph F3 at 1200 K: F3-2 39%, F3-1 35%, F3-3 26%. That is 2.9 effective orderings, and DFT moved 2.6% of the weight.
volume: 12.27 Å³/atom, spread 0.01 (12.27)
r²SCAN+rVV10 gap: 2.559 eV, spread 0.035 (2.557)
r²SCAN+rVV10 direct gap: 2.579 eV, spread 0.040 (2.577)
gap in the hybrid: 4.743 eV, spread 0.039 (4.741)
mean inverse hole mass: 0.29 per electron mass, spread 0.02 (0.29)
mean inverse electron mass: 1.44 per electron mass, spread 0.11 (1.43)

Polymorph F3 at 1500 K: F3-2 38%, F3-1 35%, F3-3 27%. That is 3.0 effective orderings, and DFT moved 2.1% of the weight.
volume: 12.27 Å³/atom, spread 0.01 (12.27)
r²SCAN+rVV10 gap: 2.558 eV, spread 0.035 (2.557)
r²SCAN+rVV10 direct gap: 2.578 eV, spread 0.039 (2.576)
gap in the hybrid: 4.742 eV, spread 0.038 (4.741)
mean inverse hole mass: 0.29 per electron mass, spread 0.02 (0.29)
mean inverse electron mass: 1.44 per electron mass, spread 0.12 (1.44)

Polymorph F3 at 1800 K: F3-2 37%, F3-1 35%, F3-3 28%. That is 3.0 effective orderings, and DFT moved 1.7% of the weight.
volume: 12.27 Å³/atom, spread 0.01 (12.27)
r²SCAN+rVV10 gap: 2.557 eV, spread 0.035 (2.556)
r²SCAN+rVV10 direct gap: 2.577 eV, spread 0.039 (2.576)
gap in the hybrid: 4.742 eV, spread 0.038 (4.740)
mean inverse hole mass: 0.29 per electron mass, spread 0.02 (0.29)
mean inverse electron mass: 1.44 per electron mass, spread 0.12 (1.44)

Polymorph S63, which is taken as one ordered structure:
volume: 12.38 Å³/atom
r²SCAN+rVV10 gap: 2.287 eV
r²SCAN+rVV10 direct gap: 2.310 eV
gap in the hybrid: 4.448 eV
mean inverse hole mass: 0.24 per electron mass
mean inverse electron mass: 1.35 per electron mass

The average r²SCAN+rVV10 gap of polymorph F3 at 300 K, as each ordering's share times its value:
F3-2: 0.5416 × 2.601 = 1.4089
F3-1: 0.3524 × 2.538 = 0.8946
F3-3: 0.1059 × 2.522 = 0.2671
The sum is 2.5706 over shares of 0.9999, which gives 2.571 eV.

The average r²SCAN+rVV10 gap of polymorph F3 at 900 K, as each ordering's share times its value:
F3-2: 0.4087 × 2.601 = 1.0632
F3-1: 0.3541 × 2.538 = 0.8989
F3-3: 0.2372 × 2.522 = 0.5982
The sum is 2.5603 over shares of 1.0000, which gives 2.560 eV.

The mean density of states of polymorph F2 at 300 K, per eV and atom, every 0.2 eV from -8 eV, with each ordering's valence top or Fermi level at 0:
0.29 0.19 0.23 0.23 0.28 0.22 0.12 0.10 0.11 0.14 0.18 0.19 0.31 0.48 0.49 0.43 0.43 0.49 0.48 0.39 0.28 0.26 0.43 0.49 0.53 0.41 0.45 0.50 0.66 0.66 0.65 0.74 1.00 0.96 0.84 1.05 1.03 0.90 0.92 0.60 0.27 0.01 0.00 0.00 0.00 0.00 0.00 0.00 0.00 0.00 0.00 0.00 0.00 0.01 0.05 0.12 0.09 0.08 0.17 0.03 0.00 0.00 0.00 0.00 0.00 0.00 0.01 0.11 0.12 0.04 0.06 0.16 0.05 0.00 0.00 0.00 0.00 0.00 0.02 0.15 0.18 0.23 0.20 0.19 0.27 0.31 0.28 0.29 0.28 0.35 0.34 0.24 0.31 0.48 0.48 0.39 0.47 0.49 0.55 0.55 0.48 0.53 0.55 0.54

The mean density of states of polymorph F2 at 900 K, per eV and atom, every 0.2 eV from -8 eV, with each ordering's valence top or Fermi level at 0:
0.29 0.19 0.22 0.22 0.29 0.22 0.12 0.10 0.11 0.13 0.18 0.20 0.30 0.48 0.49 0.42 0.43 0.48 0.49 0.39 0.27 0.25 0.43 0.49 0.53 0.41 0.44 0.50 0.66 0.66 0.65 0.74 1.00 0.96 0.83 1.06 1.03 0.90 0.92 0.60 0.26 0.01 0.00 0.00 0.00 0.00 0.00 0.00 0.00 0.00 0.00 0.00 0.00 0.01 0.05 0.11 0.10 0.10 0.16 0.03 0.00 0.00 0.00 0.00 0.00 0.00 0.01 0.10 0.13 0.07 0.07 0.14 0.04 0.00 0.00 0.00 0.00 0.00 0.02 0.15 0.19 0.23 0.19 0.20 0.27 0.32 0.28 0.29 0.29 0.35 0.33 0.24 0.31 0.48 0.47 0.39 0.47 0.49 0.56 0.56 0.49 0.54 0.57 0.56

The mean density of states of polymorph F3 at 300 K, per eV and atom, every 0.2 eV from -8 eV, with each ordering's valence top or Fermi level at 0:
0.28 0.23 0.15 0.25 0.24 0.18 0.11 0.13 0.13 0.12 0.19 0.22 0.27 0.53 0.56 0.40 0.40 0.44 0.46 0.40 0.26 0.30 0.41 0.48 0.45 0.48 0.44 0.65 0.70 0.59 0.69 0.78 0.92 0.86 0.93 0.99 1.00 1.00 0.87 0.55 0.20 0.01 0.00 0.00 0.00 0.00 0.00 0.00 0.00 0.00 0.00 0.00 0.00 0.01 0.05 0.10 0.20 0.10 0.05 0.04 0.00 0.00 0.00 0.00 0.01 0.03 0.02 0.04 0.08 0.19 0.13 0.04 0.00 0.00 0.00 0.00 0.00 0.01 0.06 0.16 0.20 0.17 0.20 0.28 0.31 0.30 0.32 0.28 0.29 0.25 0.29 0.30 0.38 0.41 0.33 0.47 0.51 0.45 0.53 0.60 0.56 0.55 0.59 0.63

The mean density of states of polymorph F3 at 900 K, per eV and atom, every 0.2 eV from -8 eV, with each ordering's valence top or Fermi level at 0:
0.29 0.22 0.15 0.25 0.25 0.18 0.11 0.13 0.13 0.12 0.19 0.22 0.28 0.53 0.56 0.40 0.40 0.44 0.46 0.40 0.26 0.30 0.41 0.49 0.45 0.48 0.44 0.65 0.70 0.59 0.69 0.79 0.92 0.86 0.92 0.99 1.00 1.00 0.87 0.55 0.21 0.01 0.00 0.00 0.00 0.00 0.00 0.00 0.00 0.00 0.00 0.00 0.00 0.01 0.05 0.10 0.18 0.10 0.07 0.04 0.00 0.00 0.00 0.00 0.01 0.03 0.02 0.05 0.09 0.17 0.12 0.05 0.01 0.00 0.00 0.00 0.00 0.01 0.07 0.16 0.22 0.16 0.20 0.27 0.30 0.31 0.32 0.28 0.29 0.24 0.29 0.30 0.37 0.41 0.34 0.46 0.52 0.45 0.52 0.60 0.55 0.56 0.59 0.63

The mean density of states of polymorph F1 at 300 K, per eV and atom, every 0.2 eV from -8 eV, with each ordering's valence top or Fermi level at 0:
0.27 0.22 0.23 0.20 0.12 0.07 0.18 0.36 0.38 0.36 0.54 0.46 0.36 0.42 0.57 0.52 0.37 0.33 0.44 0.43 0.29 0.32 0.44 0.44 0.57 0.55 0.51 0.51 0.49 0.77 0.61 0.77 0.61 0.88 0.73 0.64 0.61 0.55 0.66 0.85 0.26 0.01 0.00 0.00 0.00 0.00 0.00 0.00 0.00 0.00 0.00 0.00 0.00 0.04 0.13 0.31 0.07 0.00 0.00 0.00 0.00 0.00 0.00 0.00 0.00 0.02 0.10 0.23 0.19 0.02 0.00 0.00 0.00 0.00 0.00 0.00 0.00 0.00 0.00 0.00 0.00 0.01 0.03 0.21 0.46 0.34 0.29 0.35 0.33 0.30 0.31 0.25 0.18 0.31 0.42 0.40 0.39 0.30 0.14 0.17 0.10 0.11 0.36 0.26 0.29 0.36 0.45 0.33 0.26 0.40 0.60

The mean density of states of polymorph F1 at 900 K, per eV and atom, every 0.2 eV from -8 eV, with each ordering's valence top or Fermi level at 0:
0.27 0.21 0.23 0.20 0.11 0.08 0.18 0.37 0.37 0.37 0.54 0.45 0.37 0.41 0.58 0.52 0.38 0.34 0.43 0.43 0.29 0.33 0.43 0.44 0.57 0.55 0.53 0.51 0.49 0.75 0.63 0.75 0.64 0.84 0.74 0.64 0.61 0.55 0.66 0.85 0.26 0.01 0.00 0.00 0.00 0.00 0.00 0.00 0.00 0.00 0.00 0.00 0.00 0.03 0.11 0.28 0.11 0.01 0.00 0.00 0.00 0.00 0.00 0.00 0.00 0.03 0.14 0.22 0.16 0.01 0.00 0.00 0.00 0.00 0.00 0.00 0.00 0.00 0.00 0.00 0.00 0.01 0.04 0.21 0.44 0.35 0.30 0.34 0.33 0.31 0.31 0.25 0.18 0.30 0.41 0.41 0.39 0.29 0.15 0.15 0.12 0.12 0.34 0.26 0.29 0.36 0.43 0.32 0.26 0.38 0.55

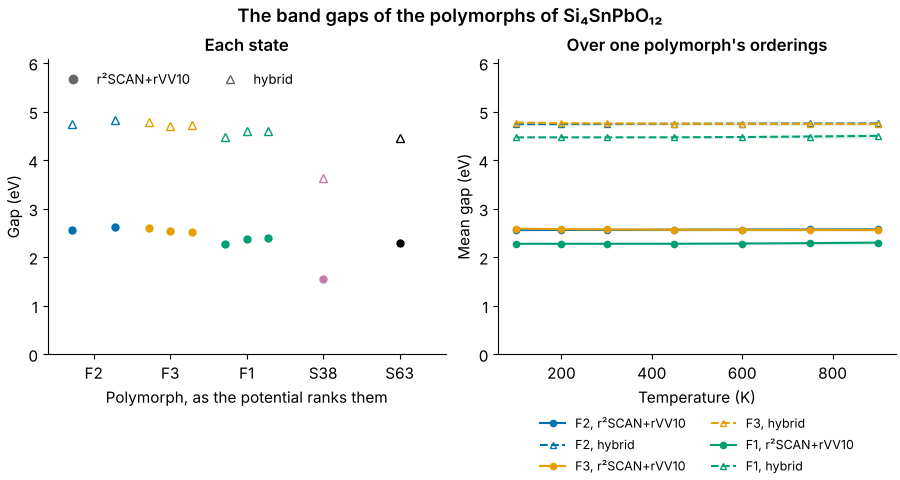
Left, the gaps of each polymorph's states that have DFT, with the hybrid's as triangles; in r²SCAN+rVV10 F2 has 2.56 to 2.63 eV. Right, each polymorph with shared sites averaged over its own static orderings alone, with their spread shaded. In r²SCAN+rVV10 F2 has 2.56 eV at 300 K and 2.57 at 900 K; F3 has 2.57 eV at 300 K and 2.56 at 900 K; F1 has 2.27 eV at 300 K and 2.30 at 900 K.

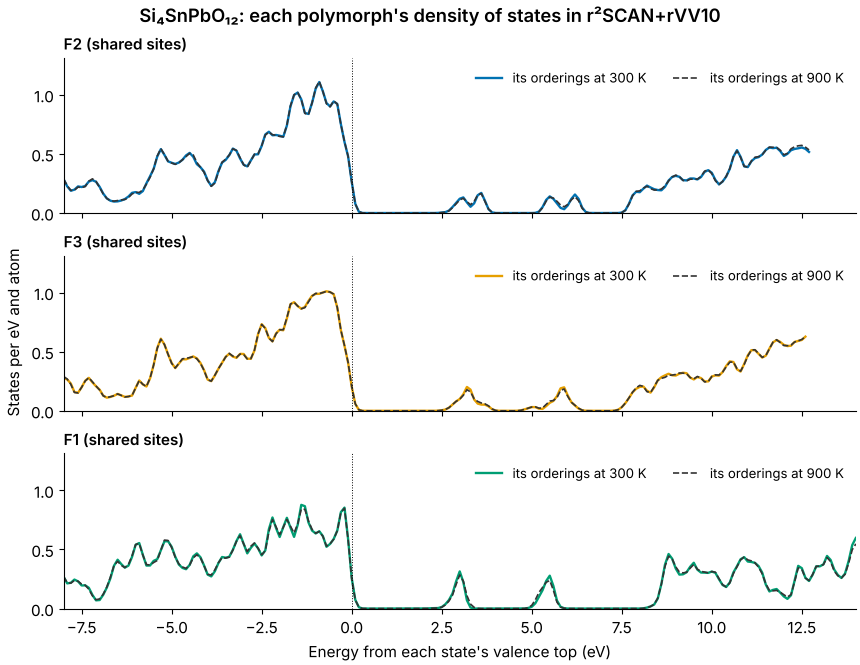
The density of states of F2, F3 and F1, the lowest 3 polymorphs in the potential at 300 K that have DFT. F2, F3 and F1 are each averaged over its own static orderings, as weighted at 300 and 900 K. Each state's valence top is put at 0, and each is smeared by 0.1 eV.
